# The vibrations of SrLi2ThO4

The nominal charges in SrLi2ThO4 are Sr +2, Li +1, Th +4 and O -2. These are the harmonic vibrations of its low states, in the open learned potential PET-OMat (pet-omat-s v1.0.0), an open potential that learned PBE.

## S1, at 0.0 meV/atom

Harmonic phonons, in a supercell of 64 atoms: the mean frequency is 9.26 THz and the highest 18.30 THz.
At Γ, in THz: 0.00 0.00 0.00 3.00 3.05 3.21 3.79 3.88 4.17 4.77 4.82 5.20 6.25 6.58 6.93 7.39 7.40 7.61 7.89 8.21 8.57 8.89 8.90 9.40 9.47 9.64 9.75 9.98 10.05 10.40 10.49 11.11 11.49 11.67 11.75 12.23 12.50 12.70 13.32 13.81 14.08 14.28 14.87 15.33 15.45 15.66 16.74 16.97
At the few wave vectors tested for instability, no mode lies below 0.3i THz.
The zero-point energy is 57.4 meV/atom. The vibrational free energy is 26.6 meV/atom at 300 K and -198.1 at 900 K, with entropies of 2.60 and 5.63 k per atom.

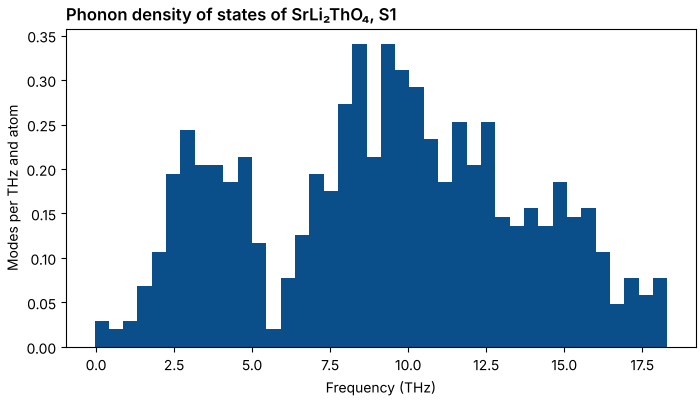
The harmonic phonon density of states of S1, from a supercell of 64 atoms in the learned potential. The mean frequency is 9.26 THz and the highest 18.30 THz.
